# The orderings of K16CaPb11Br32O4 on framework F2

The nominal charges in K16CaPb11Br32O4 are K +1, Ca +2, Pb +2, Br -1 and O -2. This lists ways in which its elements can be arranged on one framework, each relaxed, atoms and cell together. These energies come from a learned interatomic potential, not from DFT, and are for static structures at zero pressure.

Framework F2 was taken from state S145. In its cell of 64 atoms, K, Ca and Pb share sites, which gives 365061060 arrangements. With the shared sites taken as alike it has space group P-1, and 2 symmetry operations map the cell on itself. 1212 distinct ones were relaxed. A lattice cluster expansion proposed most of them, by importance sampling, but every energy is the potential's own. In 104 the atoms left the framework as they relaxed.

The mean cell, in Å and degrees: a 9.138, b 15.803, c 17.385, α 114.5, β 105.1, γ 90.2
Its other atoms, in fractional coordinates:
Br 0.022 0.461 0.119
Br 0.811 0.298 0.613
Br 0.290 0.551 0.651
Br 0.856 0.555 0.649
Br 0.939 0.571 0.885
Br 0.927 0.158 0.363
Br 0.465 0.575 0.885
Br 0.891 0.313 0.845
Br 0.451 0.315 0.846
Br 0.429 0.185 0.369
Br 0.721 0.410 0.385
Br 0.154 0.406 0.386
Br 0.588 0.459 0.122
Br 0.812 0.703 0.134
Br 0.288 0.292 0.611
Br 0.316 0.678 0.127
Br 0.050 0.983 0.140
Br 0.069 0.793 0.646
Br 0.275 0.032 0.626
Br 0.839 0.032 0.626
Br 0.179 0.059 0.867
Br 0.935 0.649 0.367
Br 0.678 0.076 0.860
Br 0.898 0.831 0.873
Br 0.469 0.832 0.873
Br 0.432 0.672 0.373
Br 0.689 0.881 0.356
Br 0.161 0.882 0.357
Br 0.585 0.983 0.142
Br 0.814 0.219 0.130
Br 0.563 0.807 0.632
Br 0.307 0.192 0.125
O 0.511 0.568 0.535
O 0.236 0.784 0.977
O 0.505 0.084 0.525
O 0.233 0.307 0.968
The shared sites:
1 0.620 0.654 0.753
2 0.153 0.682 0.809
3 0.589 0.186 0.684
4 0.125 0.666 0.246
5 0.870 0.432 0.249
6 0.619 0.667 0.247
7 0.730 0.480 0.958
8 0.006 0.868 0.503
9 0.237 0.451 0.967
10 0.479 0.759 0.027
11 0.701 0.106 0.465
12 0.264 0.105 0.466
13 0.048 0.758 0.029
14 0.504 0.413 0.528
15 0.873 0.936 0.752
16 0.117 0.215 0.740
17 0.373 0.936 0.752
18 0.124 0.200 0.252
19 0.873 0.933 0.249
20 0.617 0.200 0.252
21 0.748 0.993 0.999
22 0.014 0.387 0.537
23 0.249 0.954 0.003
24 0.459 0.243 0.987
25 0.710 0.623 0.513
26 0.284 0.628 0.513
27 0.026 0.242 0.988
28 0.498 0.917 0.500

Each line gives the elements on the shared sites in that order, the space group before relaxing if it isn't P1, the number of arrangements that symmetry makes the same as this one, the relaxed volume in Å³/atom, and the energy in meV per atom above the lowest state of K16CaPb11Br32O4 that the search found. These are the 100 lowest of the 1212, in no order.

K K Pb K K K K K K Pb Ca Pb Pb Pb K K K K K K K K Pb Pb Pb Pb Pb Pb, ×2, 33.58, +16.1
K K K K K K K K Pb Pb Pb Pb Pb Pb K K K K K K K Pb Pb Ca Pb Pb Pb K, ×2, 33.46, +18.7
K K K K K K K K K Pb Pb Pb Pb Pb K Pb K K K K K K Ca Pb Pb Pb Pb Pb, ×2, 33.63, +15.8
Pb K K K K K K K Pb Pb Pb Pb Pb K K K K K K K K K Ca Pb Pb Pb Pb Pb, ×2, 33.61, +16.7
K K K K K K K K Pb Pb Pb Pb Pb Pb K K K Ca K K K K Pb Pb Pb Pb Pb K, ×2, 33.57, +14.2
K Pb K K K K K K Pb Pb Pb Pb Ca Pb K K Pb K K K K K K K Pb Pb Pb Pb, ×2, 33.86, +18.0
Pb K K K K K K K K Pb Pb Pb Pb K K Pb K K K K K K Pb Pb Pb Pb Ca Pb, ×2, 33.56, +17.0, left the framework
K K Pb K K K K K Pb Pb Pb Pb Pb Pb Ca K K K K K K K K Pb Pb Pb Pb K, ×2, 33.53, +16.5
K K K K K K K K Pb Pb Pb Pb Pb Pb K K K K K K K K Pb Pb Pb Pb Ca Pb, ×2, 33.58, +10.5
K Pb K K K K K K K Pb Pb Pb Pb Ca K Pb K K K K K K K Pb Pb Pb Pb Pb, ×2, 33.54, +17.9
K K K K K K K K Pb Pb Pb Pb Ca K K K K K K K K Pb Pb Pb Pb Pb Pb Pb, ×2, 33.55, +17.7
K K K K K K K K Pb Pb Pb Ca Pb K K K Pb K K K K K Pb Pb Pb Pb Pb Pb, ×2, 33.82, +15.8
K K Pb K K K K K Pb Pb Ca Pb Pb Pb K K K K K K K K Pb Pb Pb Pb Pb K, ×2, 33.55, +9.5
K K K K K K K K Pb Pb Pb Pb Pb Ca K K K K K K K K Pb Pb Pb Pb Pb Pb, ×2, 33.58, +12.8
K K K K K K K K Pb Pb K Pb Pb Pb K K K K K Ca K K Pb Pb Pb Pb Pb Pb, ×2, 33.64, +17.7
K Pb K K K K K K K Pb Pb Pb Ca Pb K Pb K K K K K K K Pb Pb Pb Pb Pb, ×2, 33.52, +15.2
K K K K K K K K Pb Pb Pb Pb K Pb K K Ca K K K K K Pb Pb Pb Pb Pb Pb, ×2, 33.67, +16.5
K K K K K K K K Pb Pb Pb Pb Pb Pb K K K K K K K K Pb Pb Pb Ca Pb Pb, ×2, 33.58, +10.5
K K K K K K K K K Pb Ca Pb Pb Pb K K K K K Pb K K Pb Pb Pb Pb Pb Pb, ×2, 33.74, +17.6
K K K K K K K K Pb Pb Ca Pb Pb Pb Pb K K K K K K K Pb Pb Pb K Pb Pb, ×2, 33.94, +18.4
K K K K K K K K K Ca Pb Pb Pb Pb K Pb K K K K K K Pb Pb Pb Pb Pb Pb, ×2, 33.63, +12.5
K Pb K K K K K K Pb Pb Pb Ca K Pb K K K K K K K K Pb Pb Pb Pb Pb Pb, ×2, 33.61, +13.8
K K Pb K K K K K Pb Pb Pb Ca Pb Pb K K K K K K K K K Pb Pb Pb Pb Pb, ×2, 33.41, +18.6
K Pb K K K K K K Pb Pb Pb Pb K Pb K K K K K K K K Pb Pb Pb Pb Ca Pb, ×2, 33.57, +16.2
K K K Pb K K K K Ca Pb Pb Pb Pb Pb K K K K K K K K K Pb Pb Pb Pb Pb, ×2, 33.55, +18.3
K K K Pb K K K K K Pb Pb Pb Ca Pb K K K K K K K K Pb Pb Pb Pb Pb Pb, ×2, 33.80, +18.7
K K K K K K K K Pb Pb Ca Pb Pb Pb K K Pb K K K K K Pb K Pb Pb Pb Pb, ×2, 33.86, +18.0
K K K K K K K K Pb Pb Ca Pb Pb Pb K K K K K K K Pb Pb Pb Pb K Pb Pb, ×2, 33.65, +18.5
K K K K Pb K K K Pb Pb Ca Pb Pb Pb K K K K K K K K K Pb Pb Pb Pb Pb, ×2, 33.56, +18.4
K K Pb K K K K K K Pb Pb Pb Ca Pb K Pb K K K K K K Pb Pb Pb Pb Pb K, ×2, 33.54, +13.2
K K K K K K K K K Pb Ca Pb Pb Pb K K K Pb K K K K Pb Pb Pb Pb Pb Pb, ×2, 33.77, +18.6
Pb K Pb K K K K K Pb Pb Pb Pb Ca K K K K K K K K K Pb Pb Pb Pb Pb K, ×2, 33.47, +16.3
K Pb K K K K K K Pb Pb Ca Pb Pb Pb K K K K K K K K K Pb Pb Pb Pb Pb, ×2, 33.52, +10.2
Pb K Pb K K K K K Pb Pb Pb Pb Pb K K K K K K K K K Pb Pb Pb Pb Ca K, ×2, 33.44, +18.8
K Pb Pb K K K K K Pb K Pb Pb Ca Pb K K K K K K K K Pb Pb Pb Pb Pb K, ×2, 33.59, +15.7
K K K K K K K K Pb Pb Pb Ca Pb K K K K K K K K Pb Pb Pb Pb Pb Pb Pb, ×2, 33.56, +17.4
K K Pb K K K K K Pb Pb Ca Pb Pb K K K Pb K K K K K Pb Pb Pb Pb Pb K, ×2, 33.75, +16.3
Pb K K K K K K K Pb Pb Pb Ca Pb Pb K K K K K K K K Pb Pb Pb K Pb Pb, ×2, 33.70, +15.4
K K K K K K K K Pb Pb Ca Pb Pb Pb Pb K K K K K K K K Pb Pb Pb Pb Pb, ×2, 33.66, +14.6
K K Pb K K K K K K Pb Pb Pb Pb Ca K Pb K K K K K K Pb Pb Pb Pb Pb K, ×2, 33.57, +17.1
K K K K K K K K K Pb Ca Pb Pb Pb K Pb K K K K K K Pb Pb Pb Pb Pb Pb, ×2, 33.62, +13.3
K Pb Pb K K K K K Pb K Pb Pb Pb Pb K K K K K K K K Pb Pb Ca Pb Pb K, ×2, 33.53, +17.6
K K Pb K K K K K K Pb Pb K Ca Pb K Pb K K K K K K Pb Pb Pb Pb Pb Pb, ×2, 33.62, +16.8
K Pb Pb K K K K K Pb Pb Pb Pb Ca Pb K K K K K K K K K Pb Pb Pb Pb K, ×2, 33.50, +11.5
Pb K K K K K K K Pb Pb Ca Pb Pb Pb K K K K K K K K Pb Pb K Pb Pb Pb, ×2, 33.69, +15.4
K Pb K K K K K K Pb K Ca Pb Pb Pb K K K K K K K K Pb Pb Pb Pb Pb Pb, ×2, 33.61, +13.8
K K K K K K K K Pb Pb Ca Pb Pb Pb K K Pb K K K K K K Pb Pb Pb Pb Pb, ×2, 33.63, +14.4
K K Pb K K K K K Pb Pb Ca Pb Pb Pb K K Pb K K K K K K Pb Pb Pb Pb K, ×2, 33.59, +16.1
K Pb K K K K K K Pb Pb Ca Pb K Pb K K K K K K K K Pb Pb Pb Pb Pb Pb, ×2, 33.61, +13.8
K K K K K K Pb K Pb K Ca Pb Pb Pb K K K K K K K K Pb Pb Pb Pb Pb Pb, ×2, 33.55, +18.5
K K Pb K K K K K Pb Pb Pb Ca Pb Pb K K K Pb K K K K K Pb Pb Pb Pb K, ×2, 33.55, +17.0
K K K K K K Pb K Pb Pb Ca Pb Pb Pb K K K K K K K K Pb K Pb Pb Pb Pb, ×2, 33.62, +18.9
K K K K K K K K Pb Pb Pb Pb Ca Pb K K Pb K K K K K Pb K Pb Pb Pb Pb, ×2, 33.88, +17.9
K K K K K K K K K Pb Pb Pb Pb Ca K Pb K K K K K K Pb Pb Pb Pb Pb Pb, ×2, 33.68, +15.6
K Pb K K K K K K Pb Pb Pb Pb Pb Pb K K K K K K K K K Pb Pb Pb Ca Pb, ×2, 33.47, +12.7
Pb K K K K K K K Pb Pb Ca Pb Pb Pb K K K K K K K K K Pb Pb Pb Pb Pb, ×2, 33.62, +16.7
K Pb K K K K K K Pb Pb Pb Pb Pb Pb Ca K K K K K K K K Pb K Pb Pb Pb, ×2, 33.69, +18.4
K Pb Pb K K K K K Pb Pb Pb Pb Ca K K K K K K K K K Pb Pb Pb Pb Pb K, ×2, 33.50, +18.3
K K K K K Pb K K K Pb Pb Pb Pb Pb K K K K K K K K Ca Pb Pb Pb Pb Pb, ×2, 33.71, +18.6
Pb Pb K K K K K K Pb Pb Pb Ca K K K K K K K K K K Pb Pb Pb Pb Pb Pb, ×2, 33.62, +16.8
Pb K K K K K K K K Ca Pb Pb Pb K K Pb K K K K K K Pb Pb Pb Pb Pb Pb, ×2, 33.74, +17.5
K K K K K K K K Pb Ca Pb Pb Pb Pb K K K K K K K K Pb Pb Pb Pb Pb Pb, ×2, 33.62, +7.8
K K K K K K K K Pb Pb Pb Ca Pb K K K K Pb K K K K Pb Pb Pb Pb Pb Pb, ×2, 33.83, +18.7
K K K K K K K K Pb Ca Pb Pb Pb Pb Pb K K K K K K K Pb Pb Pb Pb Pb K, ×2, 33.63, +14.4
K K K K K Pb K K Pb Pb Ca Pb Pb K K K K K K K K K Pb Pb Pb Pb Pb Pb, ×2, 33.78, +18.0
K K K K K K K K Pb Pb Pb Pb Pb Pb K K K K K K K K Pb Pb Pb Pb Pb Ca, ×2, 33.56, +10.5
K K K K Pb K K K Pb Pb Ca Pb Pb K K K K K K K K K Pb Pb Pb Pb Pb Pb, ×2, 33.74, +16.6
K K Pb K K K K K Pb Pb Ca Pb Pb Pb K K K K K K K K Pb K Pb Pb Pb Pb, ×2, 33.62, +18.5
K K Pb K K K K K Pb Pb Pb K Pb Pb K K K K K K K K Pb Ca Pb Pb Pb Pb, ×2, 33.60, +16.1
K K K K K K K K Pb Pb Pb Pb Pb Pb Pb K K K K K K K K Pb Pb Pb Ca Pb, ×2, 33.61, +17.9
Pb K K K K K K K Pb Pb Pb Pb Pb K K K K K K K K K Pb Pb Pb Pb Ca Pb, ×2, 33.57, +15.5
K K K K K K K K Pb Pb Pb Ca Pb Pb Pb K K K K K K K Pb Pb Pb Pb K Pb, ×2, 33.86, +18.0
Pb K K K K K K K Pb Pb Pb Pb Ca K K K Pb K K K K K Pb Pb Pb Pb Pb K, ×2, 33.73, +18.5
K Pb K K K K K K Pb K Pb Pb Ca Pb K K K K K K K K Pb Pb Pb Pb Pb Pb, ×2, 33.66, +13.7
K K K K K K K K Pb Pb Ca Pb K Pb K K Pb K K K K K Pb Pb Pb Pb Pb Pb, ×2, 33.68, +17.4
K K K K K K K K K Pb Pb Pb Ca Pb K Pb K K K K K K Pb Pb Pb Pb Pb Pb, ×2, 33.64, +12.5
K K K K K K K K Pb Pb Ca Pb Pb Pb K K K K K Pb K K K Pb Pb Pb Pb Pb, ×2, 33.61, +15.4
K K K K K K K K Pb Pb Ca Pb Pb Pb K Pb K K K K K K Pb K Pb Pb Pb Pb, ×2, 33.68, +15.7
K K K Pb K K K K Pb Pb Ca Pb K Pb K K K K K K K K Pb Pb Pb Pb Pb Pb, ×2, 33.63, +19.0
K K K K K K K K Pb Pb Ca Pb Pb Pb K K K Pb K K K K K Pb Pb Pb Pb Pb, ×2, 33.62, +16.9
K Pb K K K K K K Pb Ca Pb Pb K Pb K K K K K K K K Pb Pb Pb Pb Pb Pb, ×2, 33.66, +13.7
K K K K K K K K K Pb Pb Ca Pb Pb K Pb K K K K K K Pb Pb Pb Pb Pb Pb, ×2, 33.63, +13.4
K K K K K K K K Pb Pb Ca Pb Pb Pb Pb K K K K K K K Pb Pb Pb Pb Pb K, ×2, 33.67, +18.4
K K K K K K K K Pb Pb Ca Pb Pb Pb K K K K K K Pb K K Pb Pb Pb Pb Pb, ×2, 33.72, +15.3
K K Ca K K K K K Pb Pb K Pb Pb Pb K K K K K K K K Pb Pb Pb Pb Pb Pb, ×2, 33.48, +17.7
Pb K K K K K K K Pb Pb Pb Pb Pb K K K K K K K K K Pb Ca Pb Pb Pb Pb, ×2, 33.57, +15.5
K K K K K K K K Pb Pb Ca Pb Pb Pb K K K K K K K K Pb Pb Pb Pb Pb Pb, ×2, 33.62, +7.8
K K Pb K K K K K Pb Pb Pb Pb Pb Ca K K K K K K K K Pb Pb Pb Pb Pb K, ×2, 33.47, +16.0
Pb K K K K K K K K Pb Ca Pb Pb K K Pb K K K K K K Pb Pb Pb Pb Pb Pb, ×2, 33.73, +17.4
K K K K K K K K Pb Pb Ca Pb Pb Pb K K K K K K K Pb Pb Pb K Pb Pb Pb, ×2, 33.66, +18.6
K K Pb K K K K K K Pb Pb Pb Pb Pb K Pb K K K K K K Ca Pb Pb Pb Pb K, ×2, 33.54, +16.7
K K Pb K K K K K Pb Pb Pb K Pb Ca K K K K K K K K Pb Pb Pb Pb Pb Pb, ×2, 33.59, +18.3
K K Pb K K K K K Pb Pb Pb Pb Pb Pb K K K K K K K K Pb Pb Pb Pb Ca K, ×2, 33.48, +13.0
Pb K Pb K K K K K K Pb Pb Pb Ca K K Pb K K K K K K Pb Pb Pb Pb Pb K, ×2, 33.60, +18.7
K K K K K K K K Pb Pb K Pb Pb Pb K K K Ca K K K K Pb Pb Pb Pb Pb Pb, ×2, 33.62, +17.5
K K K K K K K K K Pb Ca Pb Pb Pb Pb K K K K K K K Pb Pb Pb Pb Pb Pb, ×2, 33.84, +16.1
K Pb K K K K K K Pb Pb Pb Pb K Pb K K K K K K K K Pb Pb Pb Pb Pb Ca, ×2, 33.53, +16.0
K K K K K Pb K K K Pb Ca Pb Pb Pb K K K K K K K K Pb Pb Pb Pb Pb Pb, ×2, 33.82, +18.6
K K Pb K K K K K Pb Pb Ca Pb Pb Pb K K K K K K K K Pb Pb Pb Pb K Pb, ×2, 33.64, +18.5
K K K K K K Pb K K Pb Pb Pb Ca Pb K K K K K K K K Pb Pb Pb Pb Pb Pb, ×2, 33.56, +17.4

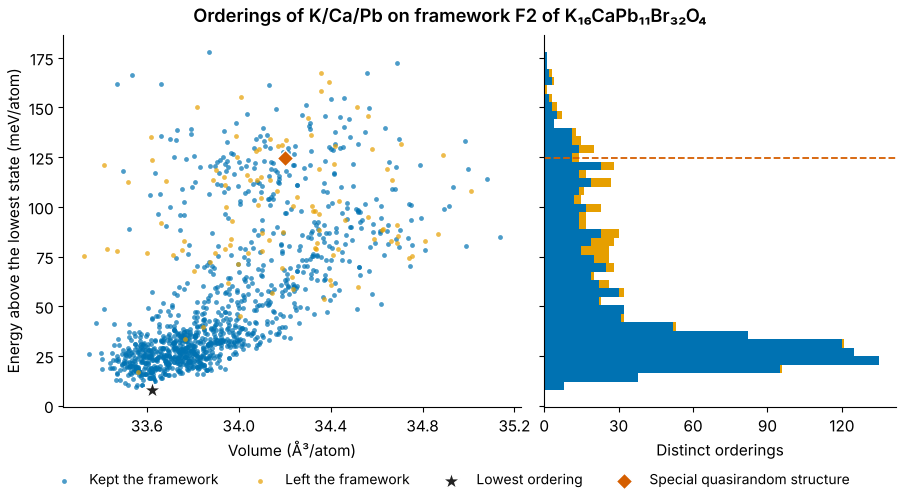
A sample of 1,212 orderings of K/Ca/Pb in the 64-atom cell of framework F2, weighted towards low energies, lies from +7.8 to +178.1 meV/atom once relaxed. The special quasirandom structure lies at +124.8. In 104 the atoms left the framework.
